# Inelastic neutron scattering: BaTi12Zn4, polymorph S112

BaTi12Zn4 is treated as an alloy, with no charges.

The phonons here are calculated in the learned interatomic potential that was used for the structure search.

A neutron that creates a phonon loses that phonon's energy, so the scattering at each momentum transfer Q maps the spectrum. For one mode of angular frequency ω and eigenvector e, the strength is |Σ b·exp(−Q·U·Q/2)·(Q·e)/√m|²·(n + 1)·ħ/(2ω). Σ runs over the primitive cell's N atoms, b is the natural element's coherent scattering length in pymatgen's table, U the atom's mean square displacement, m its mass and n the mode's occupation. The dynamical matrix is taken at Q with the atoms' positions in its phases, so e already holds the phase factor through which the atoms interfere. S(Q, E) is the sum of the strengths in an energy bin, averaged over the directions of Q, and divided by N and by the bin's width. Modes under 0.1 THz are left out.

## Polymorph S112

The phonons are the learned potential's, from a supercell of 2686 atoms. In each of 40 shells of Q, 0.25 1/Å thick, 100 vectors were drawn at random. The table gives S(Q, E) in thousandths of fm² per meV and atom, averaged over ranges of Q in 1/Å. Empty rows are skipped. Below the optical modes the scattering comes from few of the vectors, and is the least sure. Warming fills the low modes, but its thermal factor also weakens every one-phonon line, so the warm spectrum can lie under the cold one at high energies.

| Energy (meV) | 20 K, Q 0 to 2 | 20 K, Q 2 to 4 | 20 K, Q 4 to 6 | 20 K, Q 6 to 8 | 20 K, Q 8 to 10 | 300 K, Q 2 to 10 |
| --- | --- | --- | --- | --- | --- | --- |
| 0.0 to 0.9 | 0.1 | 0.0 | 4.7 | 1.3 | 2.2 | 19.2 |
| 0.9 to 1.8 | 0.2 | 2.6 | 8.2 | 15.4 | 11.8 | 68.7 |
| 1.8 to 2.8 | 0.2 | 4.1 | 6.5 | 19.2 | 14.4 | 60.6 |
| 2.8 to 3.7 | 0.3 | 5.2 | 14.1 | 22.1 | 26.7 | 71.2 |
| 3.7 to 4.6 | 1.0 | 10.0 | 22.9 | 47.1 | 61.5 | 103.6 |
| 4.6 to 5.5 | 1.3 | 12.3 | 29.9 | 56.2 | 81.9 | 110.5 |
| 5.5 to 6.5 | 1.7 | 15.4 | 44.5 | 79.8 | 113.2 | 136.6 |
| 6.5 to 7.4 | 1.4 | 11.7 | 29.0 | 56.7 | 87.2 | 103.8 |
| 7.4 to 8.3 | 1.3 | 10.1 | 25.4 | 52.8 | 73.5 | 85.1 |
| 8.3 to 9.2 | 1.5 | 10.6 | 29.2 | 55.4 | 87.3 | 85.0 |
| 9.2 to 10.2 | 1.7 | 11.5 | 27.8 | 59.4 | 84.5 | 84.1 |
| 10.2 to 11.1 | 2.3 | 14.0 | 34.3 | 67.3 | 101.1 | 89.8 |
| 11.1 to 12.0 | 3.1 | 17.2 | 45.5 | 80.9 | 126.0 | 106.9 |
| 12.0 to 12.9 | 3.1 | 17.8 | 42.6 | 74.4 | 113.3 | 103.3 |
| 12.9 to 13.9 | 3.5 | 16.7 | 40.9 | 73.7 | 122.0 | 103.8 |
| 13.9 to 14.8 | 3.4 | 16.1 | 41.7 | 88.2 | 122.5 | 105.6 |
| 14.8 to 15.7 | 3.2 | 16.8 | 47.8 | 83.2 | 137.2 | 110.7 |
| 15.7 to 16.6 | 3.5 | 20.0 | 50.2 | 97.5 | 141.9 | 117.0 |
| 16.6 to 17.6 | 2.3 | 18.5 | 51.9 | 92.5 | 144.9 | 112.9 |
| 17.6 to 18.5 | 1.0 | 11.1 | 32.8 | 55.1 | 93.5 | 68.4 |
| 18.5 to 19.4 | 0.9 | 9.7 | 30.3 | 51.3 | 80.0 | 59.4 |
| 19.4 to 20.3 | 1.0 | 9.3 | 25.5 | 44.9 | 70.1 | 50.8 |
| 20.3 to 21.2 | 0.8 | 9.8 | 28.1 | 48.0 | 75.7 | 53.3 |
| 21.2 to 22.2 | 0.9 | 10.0 | 30.4 | 50.0 | 76.1 | 53.7 |
| 22.2 to 23.1 | 0.8 | 8.6 | 24.0 | 45.0 | 67.2 | 45.3 |
| 23.1 to 24.0 | 1.2 | 9.9 | 25.2 | 48.3 | 75.9 | 48.4 |
| 24.0 to 24.9 | 1.1 | 8.8 | 23.0 | 40.9 | 65.9 | 41.5 |
| 24.9 to 25.9 | 0.8 | 7.1 | 19.0 | 34.6 | 51.2 | 33.0 |
| 25.9 to 26.8 | 0.8 | 7.2 | 19.0 | 35.6 | 54.3 | 33.4 |
| 26.8 to 27.7 | 0.7 | 6.5 | 17.2 | 33.0 | 48.4 | 29.8 |
| 27.7 to 28.6 | 1.3 | 8.3 | 21.6 | 37.1 | 61.9 | 35.7 |
| 28.6 to 29.6 | 1.4 | 8.7 | 20.4 | 39.3 | 62.0 | 35.9 |
| 29.6 to 30.5 | 1.3 | 8.1 | 20.3 | 37.2 | 56.4 | 33.1 |
| 30.5 to 31.4 | 1.3 | 7.9 | 18.6 | 39.8 | 55.9 | 33.1 |
| 31.4 to 32.3 | 1.0 | 5.2 | 13.6 | 25.0 | 39.6 | 22.3 |
| 32.3 to 33.3 | 0.9 | 4.7 | 10.8 | 19.9 | 31.8 | 17.7 |
| 33.3 to 34.2 | 1.0 | 4.9 | 12.0 | 23.6 | 36.3 | 19.7 |
| 34.2 to 35.1 | 0.5 | 2.1 | 5.3 | 10.3 | 14.7 | 8.2 |
| 35.1 to 36.0 | 0.0 | 0.3 | 0.8 | 0.8 | 1.8 | 0.9 |

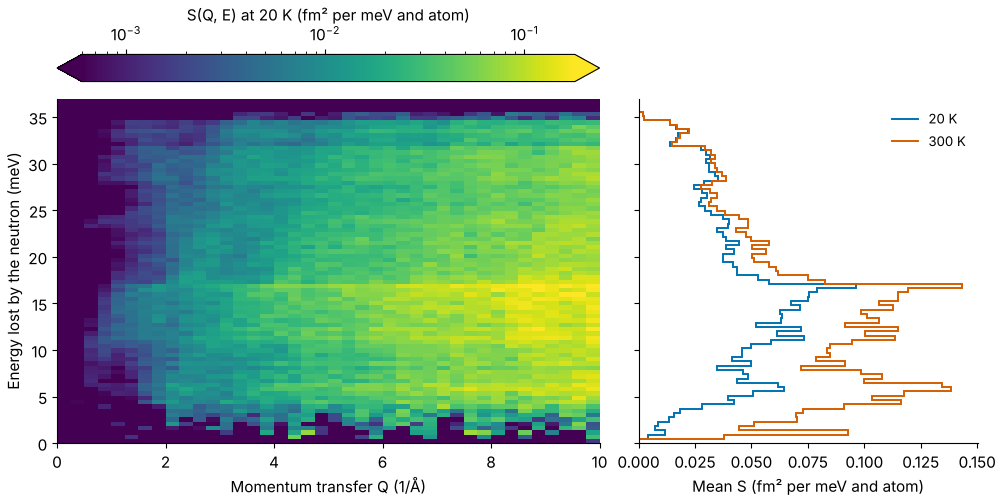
The coherent one-phonon scattering by a powder of S112 at 20 K (left, on a logarithmic scale), and its mean over Q from 2 to 10 1/Å at two temperatures (right). The speckle comes from sampling 100 vectors in each shell of Q.

These are the peaks of the mean spectrum at 20 K. A peak is a bin, 0.46 meV wide, that stands over three combined standard errors above the dip between it and any higher one. The search starts after the first bin that lies wholly above 0.1 THz, and at most the ten highest are listed.

| Energy (meV) | THz | S (fm² per meV and atom) | Standard error of S over ten batches of directions |
| --- | --- | --- | --- |
| 5.8 | 1.40 | 0.0646 | ±0.0021 |
| 8.5 | 2.07 | 0.0499 | ±0.0013 |
| 11.3 | 2.74 | 0.0733 | ±0.0017 |
| 16.9 | 4.08 | 0.0963 | ±0.0023 |
| 21.5 | 5.19 | 0.0447 | ±0.0014 |
| 23.8 | 5.75 | 0.0400 | ±0.0012 |
| 26.6 | 6.42 | 0.0303 | ±0.0007 |
| 28.4 | 6.87 | 0.0354 | ±0.0007 |
| 33.5 | 8.10 | 0.0217 | ±0.0006 |

## Limits

The bars cover the sampling alone. Incoherent scattering, absorption, scattering by several phonons and the modes' widths are left out, as is which Q and E an instrument can reach.
